# The search for the structures of Co3Mo5F26

The nominal charges in Co3Mo5F26 are Co +2, Mo +4 and F -1. A search relaxed 24573 starts, in cells of up to 34 atoms, and found 2311 distinct states, numbered from the lowest. These energies come from a learned interatomic potential, not from DFT, and are for static structures at zero pressure. They are in meV per atom above the lowest state. A structure is given by its space group, its conventional cell in Å and degrees, and one atom of each site, with its Wyckoff position and fractional coordinates. Wave vectors and meshes refer to the primitive cell that was calculated, which isn't always the one printed. An atom's neighbours are those within 1.2 times the distance of its nearest, with each distance scaled by the two atoms' covalent radii, and any within the sum of those radii.

## The course of the search

Of the states, 5 lie within 5 meV/atom of the lowest, 54 within 10, 467 within 25, 1000 within 50 and 1945 within 100. After the first search, 3 more lineages each began from starts of their own, and then all were merged. Before the merger the first search ended at +5.1 meV/atom, and the others at 0.0, +5.1 and +5.1. No start reached the lowest state directly: it came from changing or reordering another, so a lower state may well exist. Within 50 meV/atom of it, starts reached 996 states, 513 of them only once and 134 twice. By the Chao1 estimate about 973 more in that range were missed.

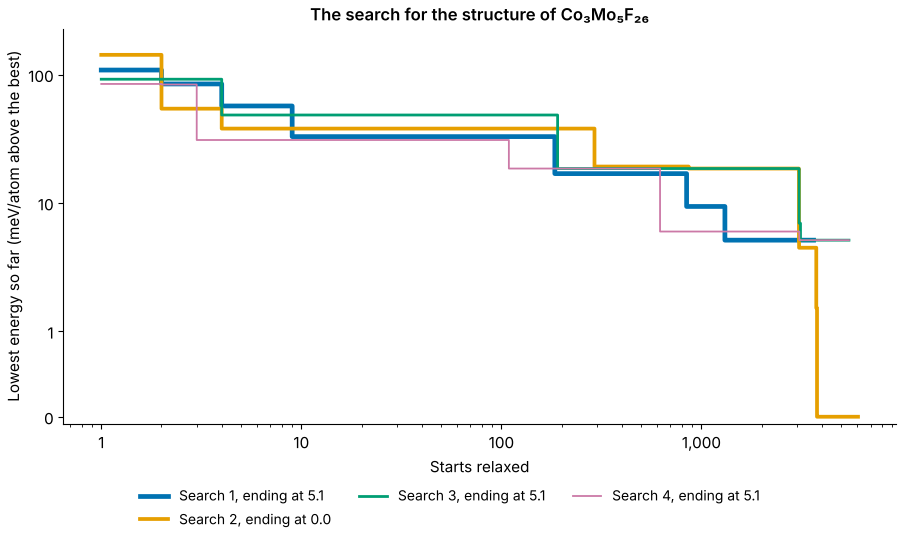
The lowest energy against the number of starts in 4 independent searches, which ended at 5.1, 0.0, 5.1 and 5.1 meV/atom above the lowest state. They were then merged, and 3,960 more starts, not shown, found nothing lower. The energy axis is linear up to 1 meV/atom and logarithmic above.

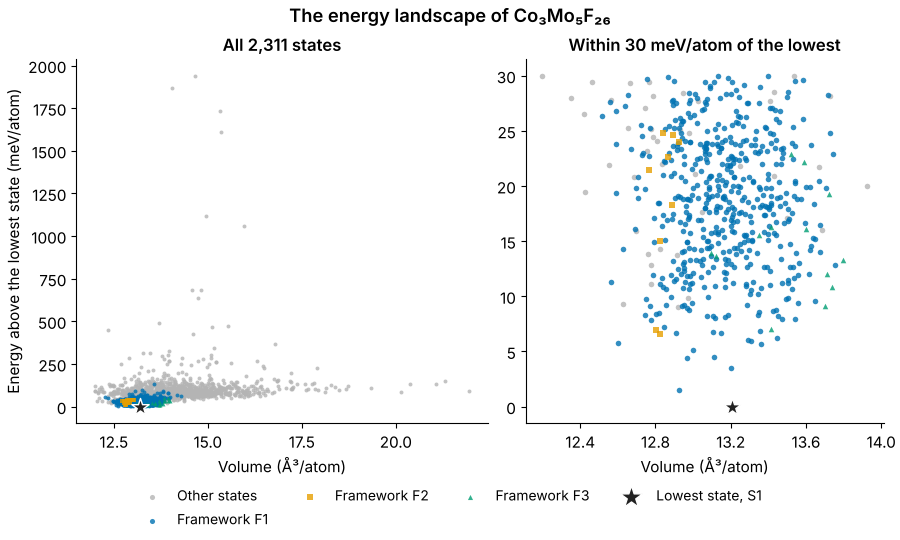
The energy and volume of the 2,311 states that the search relaxed fully, of which 568 lie within 30 meV/atom of the lowest. The lowest, S1, has space group P-1 and 13.21 Å³/atom. Only the lower starts were followed to the end, so high states are under-counted. A framework's colour marks any state that loosely matches its geometry, in a cell of any size.

## The low-lying structures

S1, with 34 atoms in the cell that was calculated:
P-1; a 5.086, b 7.537, c 12.281, α 107.0, β 93.2, γ 91.5
Co 2i 0.531 0.643 0.730
Co 1b 0.000 0.000 0.500
Mo 2i 0.532 0.150 0.735
Mo 1g 0.000 0.500 0.500
Mo 2i 0.949 0.225 0.041
F 2i 0.352 0.674 0.884
F 2i 0.247 0.256 0.813
F 2i 0.137 0.233 0.187
F 2i 0.257 0.812 0.111
F 2i 0.335 0.609 0.269
F 2i 0.803 0.473 0.350
F 2i 0.666 0.882 0.413
F 2i 0.833 0.040 0.651
F 2i 0.127 0.746 0.506
F 2i 0.204 0.034 0.965
F 2i 0.419 0.902 0.734
F 2i 0.176 0.414 0.037
F 2i 0.301 0.393 0.420
Co has 6 F at 1.96–2.10 Å; Mo has 6 F at 1.82–2.06 Å.
Volume 13.21 Å³/atom. Energy 0.0 meV/atom.
By those neighbours, no two Co share an anion; the Mo polyhedra share corners and edges with one another and form isolated groups. All the bonds between cations and anions together form a three-dimensional network.

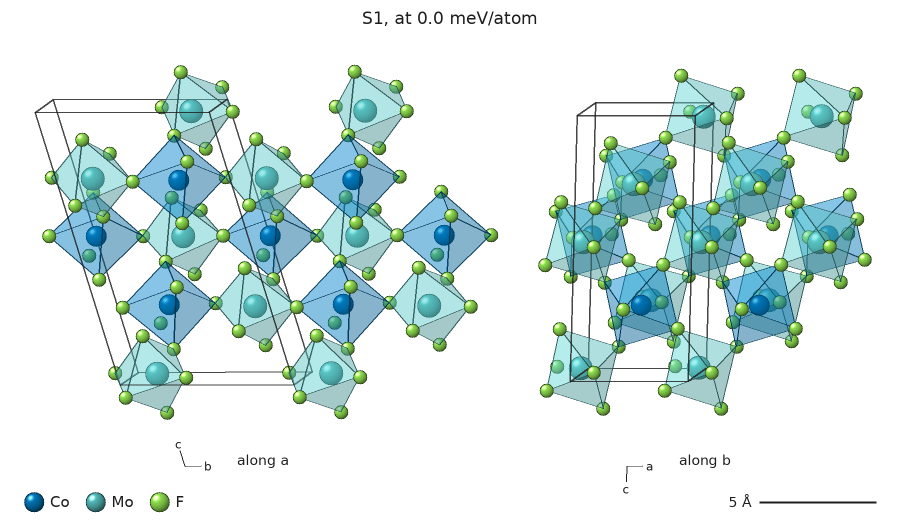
S1, at 0.0 meV/atom, seen along a (left) and along b (right), with its conventional cell outlined. Polyhedra are drawn round Co and Mo.

S2, with 34 atoms in the cell that was calculated:
P1; a 5.047, b 7.541, c 12.062, α 73.3, β 88.5, γ 89.3
Co 0.500 0.184 0.813
Co 0.022 0.821 0.579
Co 0.511 0.461 0.327
Mo 0.504 0.678 0.821
Mo 0.008 0.324 0.573
Mo 0.536 0.964 0.344
Mo 0.982 0.527 0.082
Mo 0.989 0.040 0.052
F 0.691 0.162 0.960
F 0.811 0.572 0.914
F 0.820 0.560 0.228
F 0.768 0.996 0.194
F 0.282 0.647 0.968
F 0.165 0.081 0.902
F 0.669 0.200 0.351
F 0.204 0.346 0.425
F 0.352 0.929 0.495
F 0.205 0.791 0.732
F 0.893 0.076 0.583
F 0.240 0.087 0.272
F 0.815 0.302 0.722
F 0.858 0.795 0.040
F 0.142 0.562 0.574
F 0.290 0.912 0.115
F 0.618 0.923 0.819
F 0.691 0.369 0.111
F 0.378 0.439 0.821
F 0.712 0.437 0.482
F 0.852 0.850 0.426
F 0.709 0.703 0.675
F 0.136 0.289 0.057
F 0.425 0.722 0.341
F 0.274 0.506 0.187
F 0.313 0.212 0.663
Co has 6 F at 1.96–2.11 Å; Mo has 6 or 7 F at 1.85–2.15 Å.
Volume 12.93 Å³/atom. Energy +1.5 meV/atom.
By those neighbours, no two Co share an anion; the Mo polyhedra share corners with one another and form isolated groups and sheets. All the bonds between cations and anions together form a three-dimensional network.

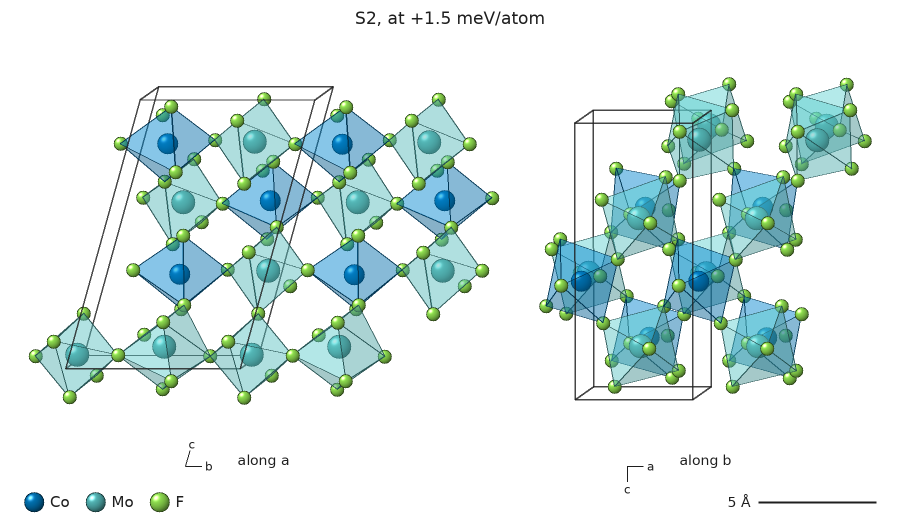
S2, at +1.5 meV/atom, seen along a (left) and along b (right), with its conventional cell outlined. Polyhedra are drawn round Co and Mo.

S3, with 34 atoms in the cell that was calculated:
P1; a 5.420, b 7.745, c 11.331, α 70.9, β 88.9, γ 86.8
Co 0.515 0.019 0.177
Co 0.956 0.388 0.427
Co 0.509 0.767 0.674
Mo 0.456 0.523 0.167
Mo 0.008 0.888 0.425
Mo 0.447 0.265 0.682
Mo 0.013 0.634 0.936
Mo 0.013 0.150 0.913
F 0.222 0.075 0.062
F 0.273 0.446 0.034
F 0.823 0.679 0.784
F 0.906 0.376 0.956
F 0.145 0.692 0.084
F 0.955 0.906 0.889
F 0.469 0.527 0.645
F 0.699 0.814 0.518
F 0.636 0.341 0.527
F 0.745 0.485 0.273
F 0.061 0.635 0.434
F 0.767 0.247 0.774
F 0.314 0.977 0.331
F 0.309 0.694 0.830
F 0.926 0.137 0.415
F 0.325 0.065 0.840
F 0.465 0.750 0.205
F 0.733 0.066 0.021
F 0.578 0.275 0.179
F 0.180 0.847 0.579
F 0.144 0.273 0.587
F 0.242 0.410 0.309
F 0.685 0.637 0.022
F 0.550 0.030 0.663
F 0.198 0.358 0.796
F 0.838 0.935 0.270
Co has 6 F at 1.97–2.08 Å; Mo has 6 or 7 F at 1.91–2.11 Å.
Volume 13.20 Å³/atom. Energy +3.5 meV/atom.
By those neighbours, no two Co share an anion; the Mo polyhedra share corners and edges with one another and form isolated groups and sheets. All the bonds between cations and anions together form a three-dimensional network.

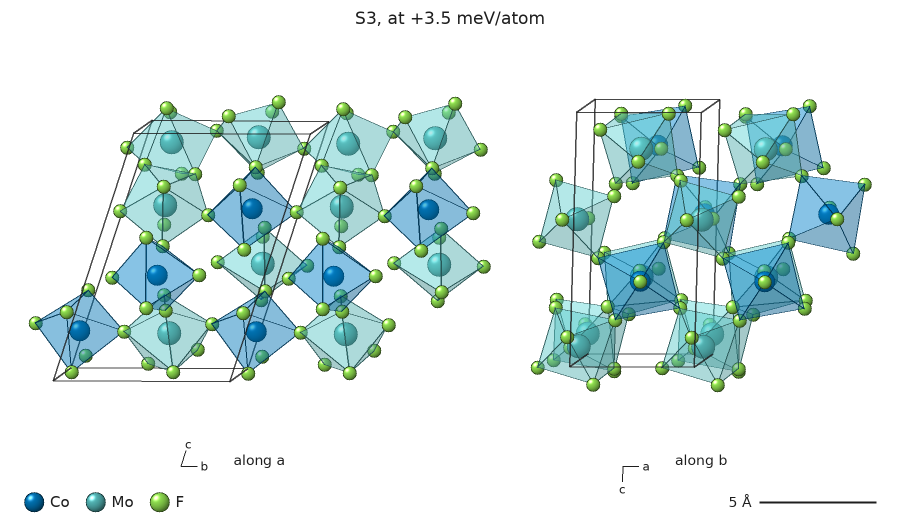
S3, at +3.5 meV/atom, seen along a (left) and along b (right), with its conventional cell outlined. Polyhedra are drawn round Co and Mo.

S4, with 34 atoms in the cell that was calculated:
P1; a 5.219, b 7.626, c 11.621, α 72.4, β 89.2, γ 89.3
Co 0.505 0.976 0.828
Co 0.980 0.601 0.588
Co 0.529 0.227 0.327
Mo 0.470 0.479 0.837
Mo 0.014 0.104 0.577
Mo 0.483 0.722 0.338
Mo 0.047 0.361 0.073
Mo 0.973 0.871 0.078
F 0.191 0.937 0.933
F 0.281 0.561 0.970
F 0.841 0.250 0.217
F 0.295 0.766 0.177
F 0.150 0.320 0.914
F 0.731 0.822 0.961
F 0.599 0.479 0.342
F 0.728 0.099 0.473
F 0.666 0.695 0.489
F 0.785 0.557 0.746
F 0.897 0.348 0.586
F 0.807 0.802 0.248
F 0.303 0.112 0.676
F 0.333 0.347 0.181
F 0.105 0.856 0.566
F 0.719 0.054 0.055
F 0.576 0.236 0.831
F 0.947 0.590 0.115
F 0.426 0.749 0.781
F 0.216 0.222 0.434
F 0.179 0.630 0.425
F 0.289 0.500 0.688
F 0.714 0.420 0.981
F 0.416 0.976 0.321
F 0.146 0.091 0.108
F 0.816 0.991 0.719
Co has 6 F at 1.96–2.10 Å; Mo has 6 or 7 F at 1.88–2.10 Å.
Volume 12.97 Å³/atom. Energy +4.4 meV/atom.
By those neighbours, no two Co share an anion; the Mo polyhedra share corners and edges with one another and form isolated groups and sheets. All the bonds between cations and anions together form a three-dimensional network.

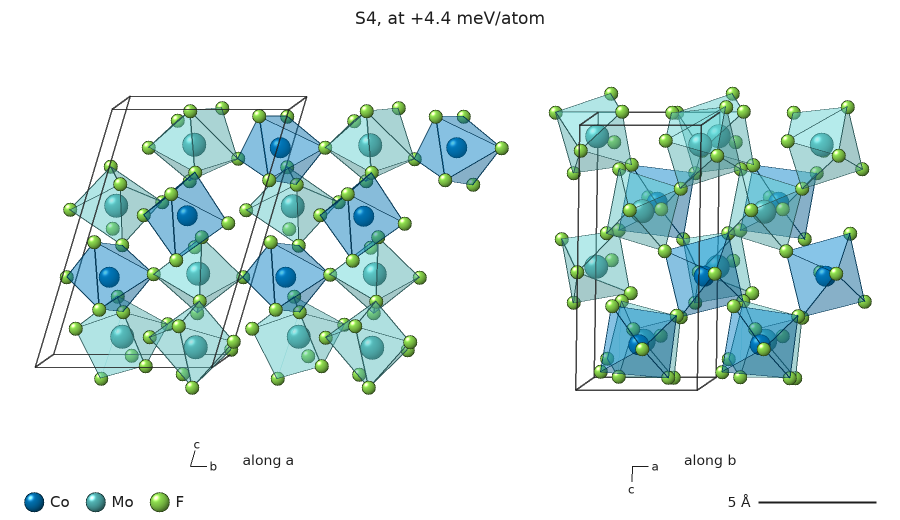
S4, at +4.4 meV/atom, seen along a (left) and along b (right), with its conventional cell outlined. Polyhedra are drawn round Co and Mo.

S5, with 34 atoms in the cell that was calculated:
P1; a 5.136, b 7.631, c 11.880, α 73.2, β 89.8, γ 89.8
Co 0.507 0.187 0.821
Co 0.999 0.828 0.576
Co 0.503 0.470 0.328
Mo 0.493 0.690 0.819
Mo 0.004 0.329 0.576
Mo 0.504 0.967 0.334
Mo 0.976 0.545 0.080
Mo 0.020 0.049 0.068
F 0.730 0.152 0.965
F 0.813 0.603 0.909
F 0.816 0.559 0.233
F 0.737 0.009 0.190
F 0.275 0.652 0.968
F 0.184 0.103 0.910
F 0.603 0.209 0.334
F 0.202 0.352 0.434
F 0.309 0.939 0.481
F 0.192 0.794 0.732
F 0.886 0.080 0.577
F 0.192 0.054 0.243
F 0.808 0.305 0.718
F 0.874 0.810 0.049
F 0.120 0.578 0.577
F 0.313 0.898 0.099
F 0.603 0.932 0.818
F 0.682 0.397 0.099
F 0.403 0.444 0.825
F 0.711 0.440 0.480
F 0.804 0.861 0.423
F 0.687 0.717 0.672
F 0.125 0.306 0.058
F 0.403 0.721 0.338
F 0.263 0.509 0.191
F 0.301 0.218 0.670
Co has 6 F at 1.97–2.06 Å; Mo has 6 or 7 F at 1.86–2.13 Å.
Volume 13.11 Å³/atom. Energy +4.5 meV/atom.
By those neighbours, no two Co share an anion; the Mo polyhedra share corners with one another and form isolated groups and sheets. All the bonds between cations and anions together form a three-dimensional network.

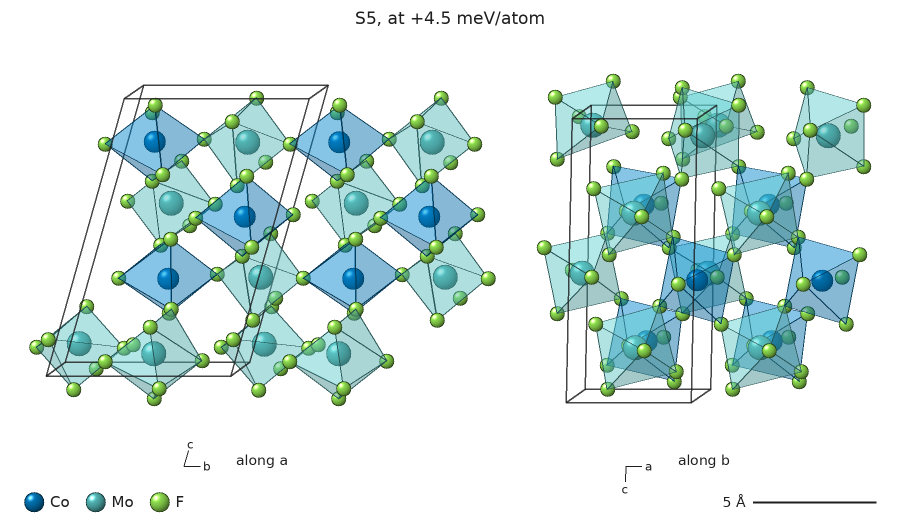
S5, at +4.5 meV/atom, seen along a (left) and along b (right), with its conventional cell outlined. Polyhedra are drawn round Co and Mo.

S6, with 34 atoms in the cell that was calculated:
P1; a 7.609, b 7.628, c 7.634, α 86.0, β 89.6, γ 89.9
Co 0.496 0.004 0.016
Co 0.989 0.990 0.507
Co 0.001 0.502 0.024
Mo 0.995 0.003 0.009
Mo 0.504 0.506 0.994
Mo 0.959 0.475 0.534
Mo 0.489 0.022 0.519
Mo 0.459 0.537 0.483
F 0.745 0.559 0.940
F 0.955 0.240 0.429
F 0.017 0.728 0.551
F 0.265 0.452 0.065
F 0.444 0.076 0.756
F 0.544 0.968 0.280
F 0.444 0.751 0.964
F 0.558 0.261 0.035
F 0.732 0.979 0.571
F 0.950 0.539 0.278
F 0.064 0.482 0.776
F 0.247 0.044 0.456
F 0.320 0.682 0.334
F 0.809 0.334 0.682
F 0.444 0.770 0.601
F 0.710 0.595 0.519
F 0.217 0.421 0.498
F 0.524 0.284 0.452
F 0.446 0.462 0.739
F 0.576 0.536 0.240
F 0.057 0.760 0.991
F 0.744 0.954 0.957
F 0.048 0.041 0.762
F 0.944 0.943 0.253
F 0.246 0.052 0.066
F 0.937 0.244 0.041
Co has 6 F at 1.97–2.09 Å; Mo has 6 or 7 F at 1.87–2.11 Å.
Volume 13.00 Å³/atom. Energy +5.1 meV/atom.
By those neighbours, no two Co share an anion; the Mo polyhedra share corners with one another and form isolated groups and a three-dimensional network. All the bonds between cations and anions together form a three-dimensional network.

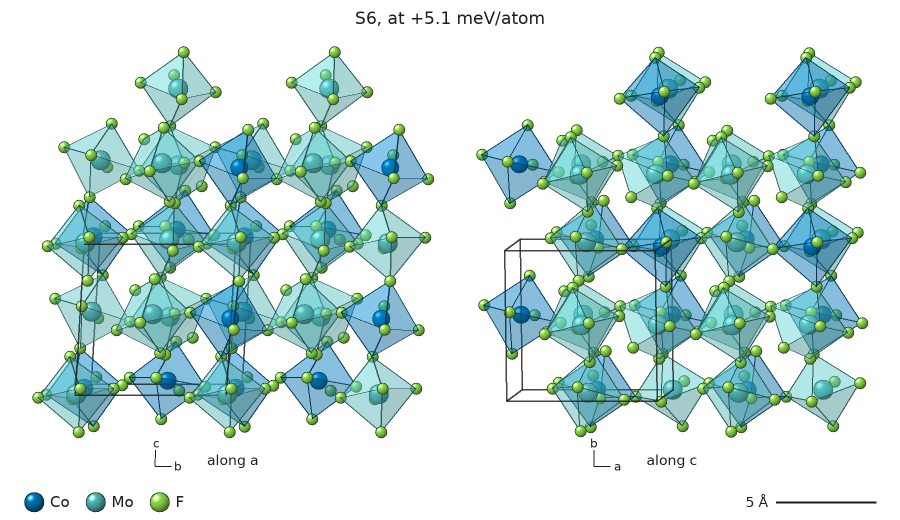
S6, at +5.1 meV/atom, seen along a (left) and along c (right), with its conventional cell outlined. Polyhedra are drawn round Co and Mo.

S7, with 34 atoms in the cell that was calculated:
P1; a 5.522, b 7.731, c 11.300, α 70.3, β 89.4, γ 89.5
Co 0.512 0.790 0.183
Co 0.033 0.178 0.424
Co 0.491 0.551 0.692
Mo 0.546 0.291 0.177
Mo 0.005 0.672 0.436
Mo 0.518 0.057 0.674
Mo 0.986 0.395 0.953
Mo 0.018 0.899 0.923
F 0.719 0.865 0.023
F 0.799 0.189 0.081
F 0.784 0.459 0.801
F 0.799 0.071 0.782
F 0.236 0.286 0.086
F 0.208 0.867 0.074
F 0.561 0.801 0.700
F 0.203 0.647 0.587
F 0.978 0.933 0.400
F 0.843 0.304 0.271
F 0.708 0.129 0.524
F 0.349 0.969 0.837
F 0.809 0.699 0.284
F 0.668 0.480 0.010
F 0.352 0.232 0.331
F 0.057 0.167 0.912
F 0.513 0.022 0.229
F 0.002 0.794 0.796
F 0.457 0.533 0.181
F 0.711 0.625 0.535
F 0.221 0.054 0.578
F 0.042 0.411 0.469
F 0.058 0.616 0.006
F 0.445 0.304 0.667
F 0.266 0.478 0.845
F 0.300 0.705 0.340
Co has 6 F at 1.98–2.08 Å; Mo has 6 or 7 F at 1.87–2.09 Å.
Volume 13.36 Å³/atom. Energy +5.7 meV/atom.
By those neighbours, no two Co share an anion; the Mo polyhedra share corners and edges with one another and form isolated groups and sheets. All the bonds between cations and anions together form a three-dimensional network.

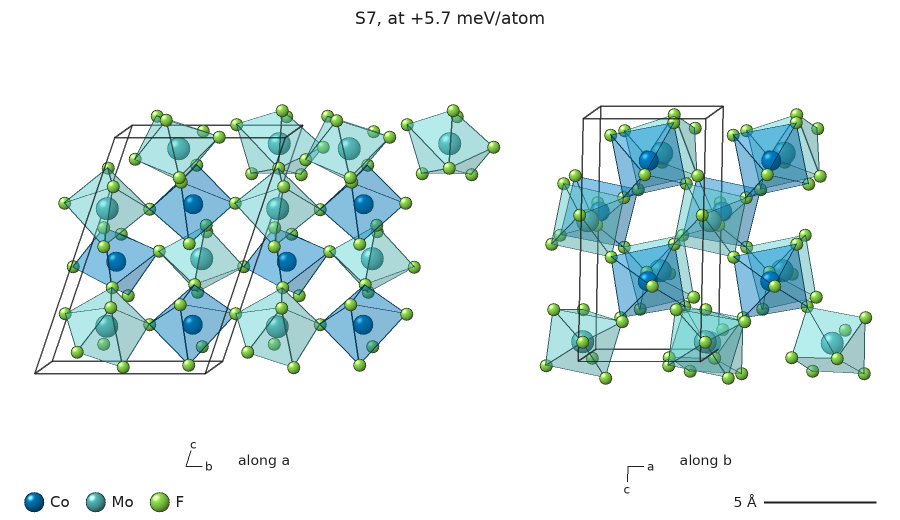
S7, at +5.7 meV/atom, seen along a (left) and along b (right), with its conventional cell outlined. Polyhedra are drawn round Co and Mo.

S8, with 34 atoms in the cell that was calculated:
P1; a 5.156, b 7.428, c 11.784, α 71.7, β 89.9, γ 89.7
Co 0.487 0.944 0.829
Co 0.978 0.590 0.581
Co 0.489 0.216 0.328
Mo 0.486 0.484 0.826
Mo 0.986 0.093 0.575
Mo 0.481 0.712 0.334
Mo 0.991 0.359 0.079
Mo 0.986 0.825 0.074
F 0.306 0.922 0.992
F 0.311 0.331 0.988
F 0.173 0.218 0.223
F 0.159 0.817 0.230
F 0.815 0.371 0.926
F 0.814 0.960 0.927
F 0.367 0.461 0.348
F 0.800 0.227 0.424
F 0.109 0.330 0.587
F 0.179 0.571 0.725
F 0.303 0.702 0.477
F 0.664 0.733 0.181
F 0.176 0.964 0.723
F 0.333 0.659 0.904
F 0.668 0.485 0.679
F 0.915 0.084 0.093
F 0.424 0.229 0.818
F 0.165 0.566 0.135
F 0.671 0.730 0.773
F 0.288 0.083 0.478
F 0.793 0.609 0.427
F 0.873 0.863 0.548
F 0.843 0.627 0.004
F 0.598 0.967 0.310
F 0.682 0.352 0.179
F 0.686 0.098 0.669
Co has 6 or 7 F at 1.96–2.17 Å; Mo has 6 or 7 F at 1.90–2.10 Å.
Volume 12.60 Å³/atom. Energy +5.8 meV/atom.
By those neighbours, no two Co share an anion; the Mo polyhedra share corners and edges with one another and form isolated groups and sheets. All the bonds between cations and anions together form a three-dimensional network.

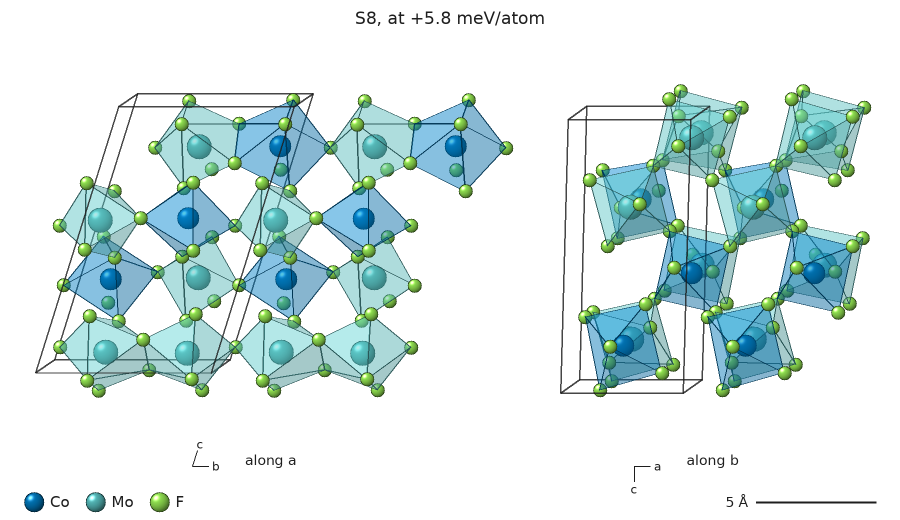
S8, at +5.8 meV/atom, seen along a (left) and along b (right), with its conventional cell outlined. Polyhedra are drawn round Co and Mo.

S9, with 34 atoms in the cell that was calculated:
P1; a 7.686, b 7.690, c 7.704, α 94.5, β 93.0, γ 93.4
Co 0.412 0.897 0.410
Co 0.911 0.401 0.399
Co 0.395 0.394 0.911
Mo 0.391 0.896 0.908
Mo 0.914 0.900 0.394
Mo 0.886 0.364 0.882
Mo 0.881 0.867 0.877
Mo 0.412 0.397 0.411
F 0.973 0.147 0.411
F 0.141 0.418 0.883
F 0.416 0.957 0.155
F 0.971 0.114 0.913
F 0.133 0.823 0.930
F 0.859 0.902 0.135
F 0.444 0.447 0.660
F 0.762 0.212 0.708
F 0.650 0.342 0.382
F 0.151 0.851 0.347
F 0.338 0.130 0.864
F 0.929 0.360 0.138
F 0.919 0.472 0.654
F 0.443 0.662 0.953
F 0.675 0.947 0.431
F 0.857 0.653 0.367
F 0.370 0.838 0.659
F 0.641 0.359 0.961
F 0.360 0.346 0.164
F 0.172 0.458 0.425
F 0.364 0.148 0.462
F 0.644 0.975 0.909
F 0.863 0.618 0.952
F 0.993 0.904 0.646
F 0.726 0.749 0.707
F 0.461 0.647 0.361
Co has 6 F at 1.95–2.07 Å; Mo has 6 or 7 F at 1.86–2.10 Å.
Volume 13.31 Å³/atom. Energy +6.0 meV/atom.
By those neighbours, no two Co share an anion; the Mo polyhedra share corners with one another and form isolated groups and a three-dimensional network. All the bonds between cations and anions together form a three-dimensional network.

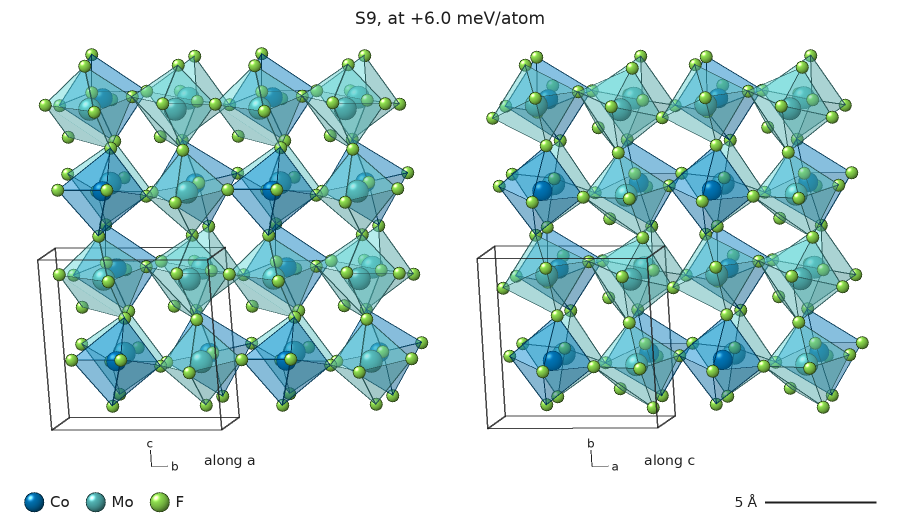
S9, at +6.0 meV/atom, seen along a (left) and along c (right), with its conventional cell outlined. Polyhedra are drawn round Co and Mo.

S10, with 34 atoms in the cell that was calculated:
P1; a 5.274, b 7.614, c 11.847, α 72.0, β 87.7, γ 87.9
Co 0.466 0.188 0.817
Co 0.990 0.813 0.596
Co 0.506 0.455 0.333
Mo 0.458 0.675 0.841
Mo 0.990 0.318 0.577
Mo 0.499 0.949 0.362
Mo 0.022 0.557 0.069
Mo 0.932 0.053 0.064
F 0.641 0.173 0.969
F 0.763 0.565 0.944
F 0.793 0.527 0.208
F 0.815 0.846 0.441
F 0.269 0.750 0.977
F 0.131 0.134 0.918
F 0.622 0.188 0.361
F 0.184 0.367 0.430
F 0.894 0.080 0.571
F 0.673 0.740 0.698
F 0.325 0.897 0.518
F 0.701 0.981 0.203
F 0.801 0.260 0.726
F 0.851 0.809 0.042
F 0.153 0.779 0.752
F 0.215 0.930 0.140
F 0.569 0.921 0.833
F 0.966 0.286 0.114
F 0.437 0.465 0.779
F 0.696 0.437 0.479
F 0.210 0.082 0.300
F 0.073 0.551 0.596
F 0.257 0.464 0.962
F 0.408 0.712 0.351
F 0.290 0.506 0.187
F 0.292 0.200 0.670
Co has 6 F at 1.97–2.08 Å; Mo has 6 or 7 F at 1.85–2.08 Å.
Volume 13.29 Å³/atom. Energy +6.1 meV/atom.
By those neighbours, no two Co share an anion; the Mo polyhedra share corners and edges with one another and form isolated groups and sheets. All the bonds between cations and anions together form a three-dimensional network.

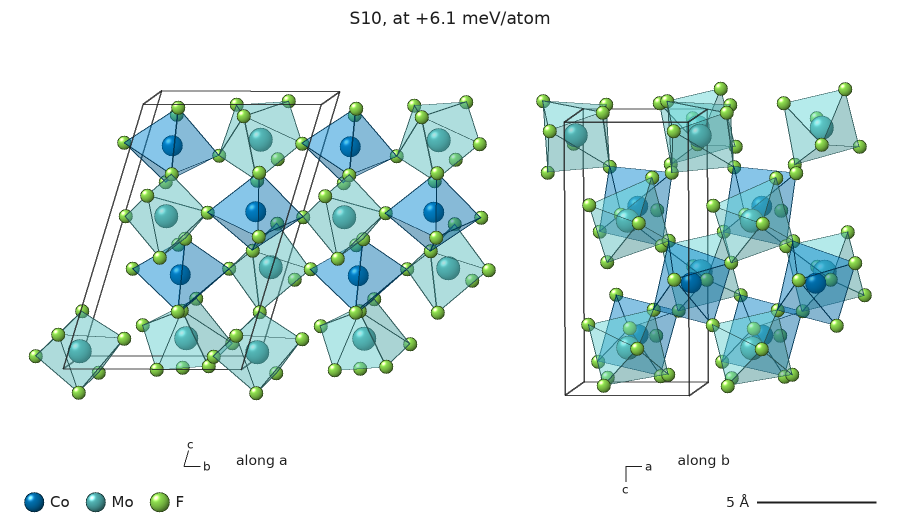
S10, at +6.1 meV/atom, seen along a (left) and along b (right), with its conventional cell outlined. Polyhedra are drawn round Co and Mo.

S11, with 34 atoms in the cell that was calculated:
P1; a 5.493, b 7.761, c 11.391, α 70.3, β 89.5, γ 89.0
Co 0.506 0.805 0.172
Co 0.034 0.192 0.417
Co 0.496 0.567 0.679
Mo 0.547 0.313 0.164
Mo 0.003 0.691 0.425
Mo 0.523 0.070 0.667
Mo 0.994 0.414 0.942
Mo 0.008 0.912 0.914
F 0.811 0.840 0.065
F 0.702 0.511 0.013
F 0.200 0.493 0.794
F 0.934 0.807 0.792
F 0.879 0.237 0.109
F 0.298 0.902 0.014
F 0.492 0.812 0.706
F 0.296 0.684 0.528
F 0.336 0.102 0.513
F 0.256 0.256 0.267
F 0.955 0.948 0.400
F 0.219 0.057 0.761
F 0.707 0.694 0.325
F 0.730 0.455 0.819
F 0.061 0.436 0.447
F 0.001 0.170 0.916
F 0.534 0.048 0.199
F 0.109 0.635 0.980
F 0.449 0.551 0.173
F 0.806 0.633 0.573
F 0.822 0.105 0.576
F 0.743 0.293 0.313
F 0.315 0.321 0.024
F 0.497 0.329 0.641
F 0.685 0.035 0.832
F 0.193 0.764 0.274
Co has 6 F at 1.98–2.07 Å; Mo has 6 or 7 F at 1.88–2.09 Å.
Volume 13.45 Å³/atom. Energy +6.2 meV/atom.
By those neighbours, no two Co share an anion; the Mo polyhedra share corners and edges with one another and form isolated groups and sheets. All the bonds between cations and anions together form a three-dimensional network.

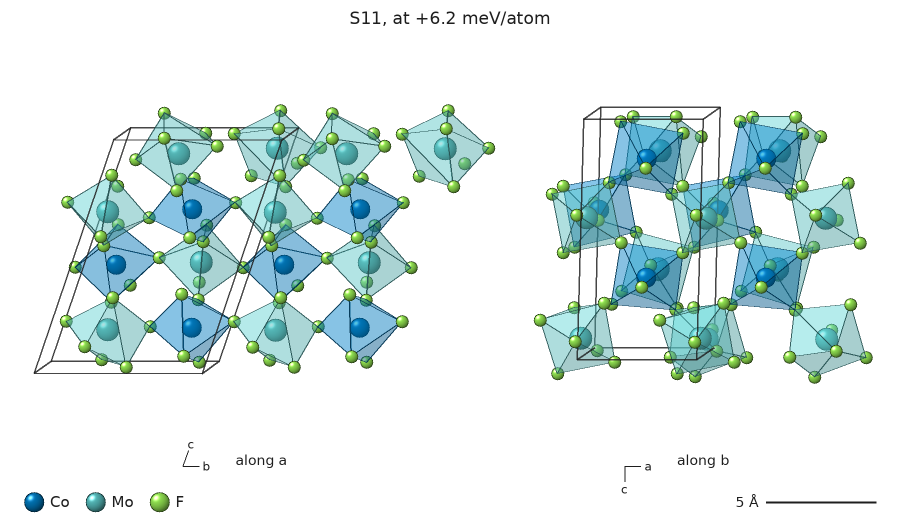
S11, at +6.2 meV/atom, seen along a (left) and along b (right), with its conventional cell outlined. Polyhedra are drawn round Co and Mo.

S12, with 34 atoms in the cell that was calculated:
P1; a 7.572, b 7.574, c 7.645, α 89.5, β 89.4, γ 84.0
Co 0.549 0.958 0.886
Co 0.063 0.880 0.397
Co 0.985 0.394 0.911
Mo 0.467 0.475 0.399
Mo 0.063 0.878 0.895
Mo 0.552 0.962 0.385
Mo 0.468 0.472 0.897
Mo 0.981 0.392 0.410
F 0.244 0.361 0.345
F 0.996 0.146 0.466
F 0.037 0.443 0.647
F 0.806 0.937 0.943
F 0.925 0.343 0.171
F 0.955 0.639 0.352
F 0.119 0.914 0.146
F 0.798 0.948 0.326
F 0.526 0.217 0.947
F 0.500 0.907 0.148
F 0.007 0.137 0.856
F 0.515 0.535 0.148
F 0.011 0.834 0.646
F 0.245 0.378 0.972
F 0.567 0.696 0.831
F 0.600 0.017 0.624
F 0.967 0.653 0.964
F 0.725 0.414 0.853
F 0.290 0.975 0.834
F 0.720 0.407 0.474
F 0.263 0.669 0.871
F 0.538 0.224 0.320
F 0.278 0.662 0.414
F 0.584 0.699 0.448
F 0.304 0.989 0.440
F 0.418 0.409 0.648
Co has 6 or 7 F at 1.98–2.20 Å; Mo has 6 or 7 F at 1.90–2.09 Å.
Volume 12.82 Å³/atom. Energy +6.6 meV/atom.
By those neighbours, no two Co share an anion; the Mo polyhedra share corners with one another and form a three-dimensional network. All the bonds between cations and anions together form a three-dimensional network.

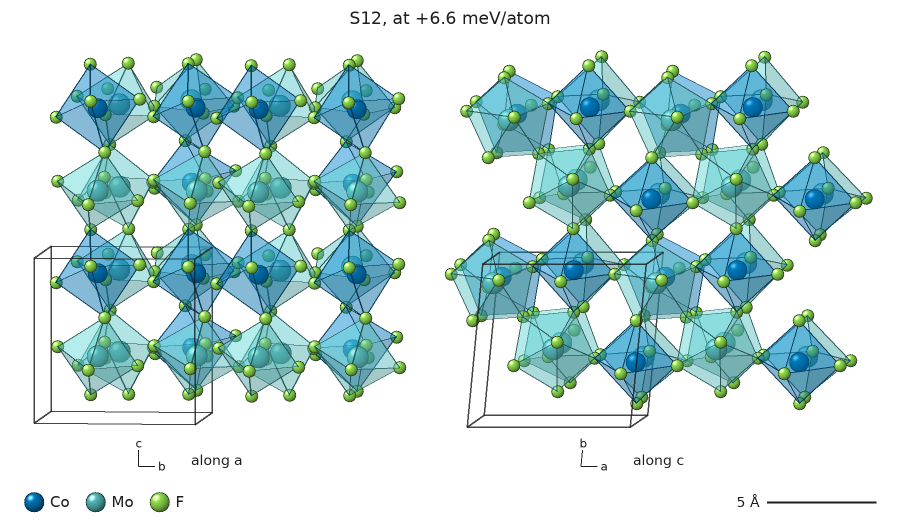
S12, at +6.6 meV/atom, seen along a (left) and along c (right), with its conventional cell outlined. Polyhedra are drawn round Co and Mo.

S13, with 34 atoms in the cell that was calculated:
P1; a 5.252, b 7.645, c 11.577, α 74.2, β 89.0, γ 89.2
Co 0.508 0.805 0.168
Co 0.971 0.175 0.427
Co 0.491 0.546 0.666
Mo 0.476 0.303 0.179
Mo 0.992 0.679 0.418
Mo 0.456 0.045 0.677
Mo 0.967 0.448 0.916
Mo 0.026 0.939 0.912
F 0.769 0.842 0.035
F 0.806 0.381 0.085
F 0.803 0.441 0.763
F 0.719 0.985 0.808
F 0.275 0.336 0.030
F 0.248 0.923 0.048
F 0.563 0.806 0.664
F 0.187 0.663 0.558
F 0.270 0.065 0.530
F 0.169 0.207 0.272
F 0.876 0.930 0.413
F 0.141 0.892 0.754
F 0.794 0.692 0.276
F 0.908 0.179 0.937
F 0.088 0.425 0.422
F 0.306 0.109 0.828
F 0.575 0.061 0.176
F 0.684 0.604 0.901
F 0.389 0.553 0.169
F 0.698 0.582 0.513
F 0.757 0.133 0.578
F 0.656 0.282 0.324
F 0.120 0.673 0.949
F 0.394 0.310 0.635
F 0.251 0.483 0.804
F 0.276 0.781 0.314
Co has 6 F at 1.98–2.08 Å; Mo has 6 or 7 F at 1.87–2.12 Å.
Volume 13.15 Å³/atom. Energy +6.7 meV/atom.
By those neighbours, no two Co share an anion; the Mo polyhedra share corners and edges with one another and form isolated groups and sheets. All the bonds between cations and anions together form a three-dimensional network.

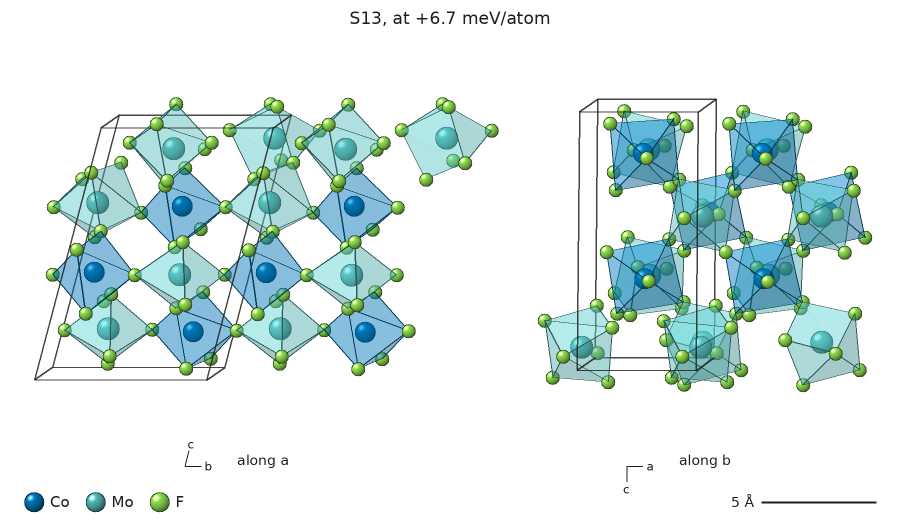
S13, at +6.7 meV/atom, seen along a (left) and along b (right), with its conventional cell outlined. Polyhedra are drawn round Co and Mo.

S14, with 34 atoms in the cell that was calculated:
P1; a 7.637, b 7.639, c 9.017, α 111.6, β 113.6, γ 91.3
Co 0.730 0.286 0.505
Co 0.969 0.022 0.980
Co 0.502 0.546 0.036
Mo 0.206 0.764 0.462
Mo 0.473 0.024 0.988
Mo 0.983 0.540 0.011
Mo 0.718 0.765 0.474
Mo 0.230 0.285 0.506
F 0.548 0.148 0.245
F 0.966 0.319 0.454
F 0.032 0.524 0.252
F 0.085 0.803 0.237
F 0.391 0.885 0.718
F 0.000 0.737 0.539
F 0.925 0.407 0.764
F 0.790 0.043 0.534
F 0.009 0.753 0.944
F 0.912 0.272 0.966
F 0.406 0.779 0.985
F 0.206 0.052 0.932
F 0.488 0.241 0.547
F 0.306 0.415 0.753
F 0.310 0.543 0.511
F 0.174 0.038 0.531
F 0.439 0.802 0.418
F 0.611 0.511 0.270
F 0.701 0.562 0.561
F 0.706 0.788 0.260
F 0.708 0.560 0.953
F 0.258 0.517 0.071
F 0.739 0.000 0.041
F 0.517 0.255 0.961
F 0.147 0.159 0.251
F 0.774 0.902 0.726
Co has 6 or 7 F at 1.99–2.18 Å; Mo has 6 or 7 F at 1.89–2.11 Å.
Volume 12.91 Å³/atom. Energy +6.7 meV/atom.
By those neighbours, no two Co share an anion; the Mo polyhedra share corners and edges with one another and form sheets. All the bonds between cations and anions together form a three-dimensional network.

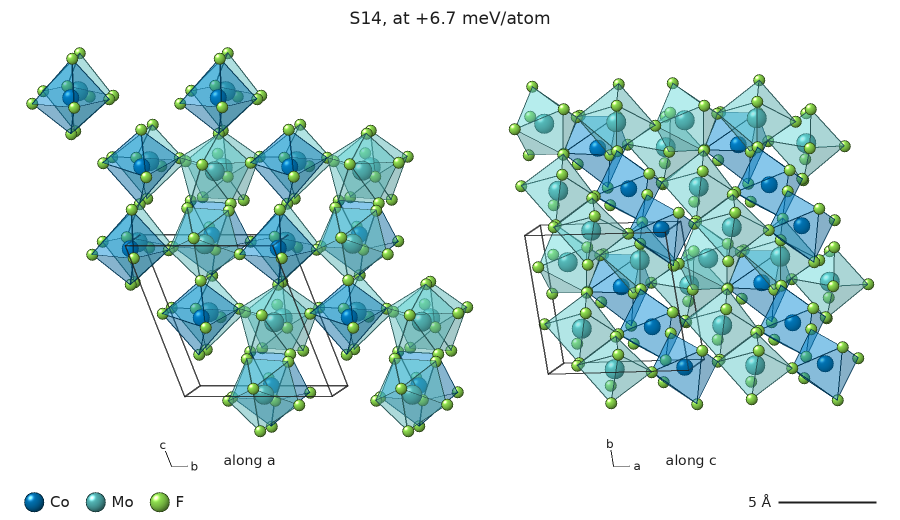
S14, at +6.7 meV/atom, seen along a (left) and along c (right), with its conventional cell outlined. Polyhedra are drawn round Co and Mo.

S15, with 34 atoms in the cell that was calculated:
P1; a 7.649, b 7.675, c 9.260, α 113.4, β 113.3, γ 92.2
Co 0.748 0.284 0.513
Co 0.988 0.022 0.992
Co 0.517 0.542 0.043
Mo 0.226 0.766 0.472
Mo 0.490 0.024 0.996
Mo 0.003 0.539 0.024
Mo 0.735 0.763 0.481
Mo 0.250 0.287 0.514
F 0.573 0.146 0.252
F 0.988 0.321 0.469
F 0.052 0.520 0.258
F 0.122 0.803 0.255
F 0.405 0.892 0.728
F 0.017 0.734 0.544
F 0.925 0.411 0.776
F 0.802 0.036 0.522
F 0.917 0.751 0.964
F 0.053 0.280 0.994
F 0.223 0.949 0.949
F 0.757 0.098 0.041
F 0.505 0.244 0.549
F 0.334 0.427 0.759
F 0.327 0.544 0.515
F 0.195 0.043 0.543
F 0.470 0.827 0.453
F 0.548 0.528 0.272
F 0.728 0.556 0.558
F 0.761 0.745 0.271
F 0.729 0.452 0.973
F 0.269 0.615 0.052
F 0.536 0.783 0.998
F 0.432 0.250 0.966
F 0.159 0.152 0.261
F 0.814 0.913 0.734
Co has 6 or 7 F at 1.99–2.19 Å; Mo has 6 or 7 F at 1.89–2.11 Å.
Volume 13.11 Å³/atom. Energy +6.8 meV/atom.
By those neighbours, no two Co share an anion; the Mo polyhedra share corners and edges with one another and form sheets. All the bonds between cations and anions together form a three-dimensional network.

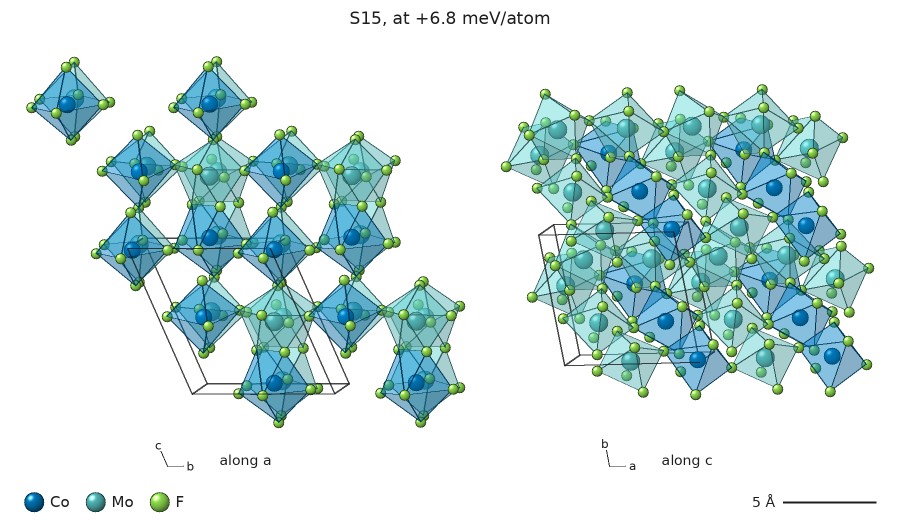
S15, at +6.8 meV/atom, seen along a (left) and along c (right), with its conventional cell outlined. Polyhedra are drawn round Co and Mo.

S16, with 34 atoms in the cell that was calculated:
P1; a 5.492, b 7.794, c 11.103, α 107.1, β 90.5, γ 91.2
Co 0.508 0.003 0.817
Co 0.036 0.394 0.578
Co 0.493 0.783 0.319
Mo 0.547 0.515 0.833
Mo 0.004 0.890 0.569
Mo 0.524 0.289 0.320
Mo 0.984 0.666 0.067
Mo 0.017 0.166 0.050
F 0.695 0.076 0.980
F 0.814 0.712 0.919
F 0.796 0.757 0.220
F 0.834 0.232 0.216
F 0.232 0.587 0.928
F 0.219 0.999 0.924
F 0.532 0.517 0.290
F 0.191 0.785 0.413
F 0.018 0.662 0.603
F 0.832 0.425 0.729
F 0.719 0.374 0.468
F 0.331 0.208 0.160
F 0.813 0.989 0.722
F 0.675 0.509 0.010
F 0.347 0.416 0.681
F 0.007 0.935 0.096
F 0.498 0.727 0.775
F 0.042 0.448 0.124
F 0.486 0.272 0.838
F 0.698 0.825 0.478
F 0.225 0.355 0.420
F 0.004 0.121 0.535
F 0.013 0.261 0.914
F 0.496 0.050 0.336
F 0.284 0.739 0.164
F 0.308 0.963 0.657
Co has 6 F at 1.96–2.09 Å; Mo has 6 or 7 F at 1.86–2.11 Å.
Volume 13.35 Å³/atom. Energy +6.8 meV/atom.
By those neighbours, no two Co share an anion; the Mo polyhedra share corners and edges with one another and form isolated groups and sheets. All the bonds between cations and anions together form a three-dimensional network.

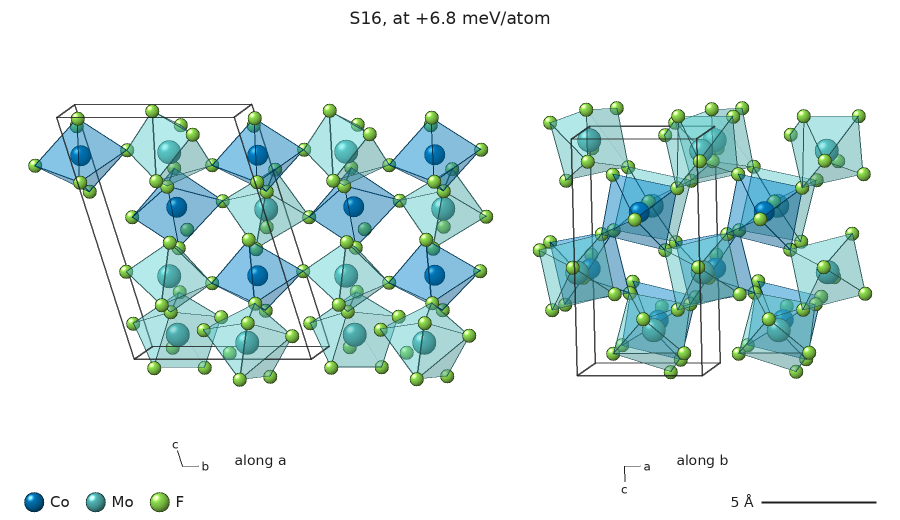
S16, at +6.8 meV/atom, seen along a (left) and along b (right), with its conventional cell outlined. Polyhedra are drawn round Co and Mo.

S17, with 34 atoms in the cell that was calculated:
P1; a 7.580, b 7.610, c 7.637, α 90.8, β 90.6, γ 98.8
Co 0.694 0.256 0.789
Co 0.252 0.691 0.774
Co 0.174 0.172 0.277
Mo 0.767 0.769 0.281
Mo 0.178 0.176 0.774
Mo 0.769 0.772 0.776
Mo 0.690 0.254 0.287
Mo 0.251 0.688 0.271
F 0.963 0.958 0.312
F 0.303 0.643 0.512
F 0.694 0.514 0.734
F 0.639 0.190 0.526
F 0.971 0.972 0.711
F 0.515 0.722 0.832
F 0.216 0.443 0.209
F 0.939 0.280 0.342
F 0.987 0.654 0.331
F 0.830 0.731 0.030
F 0.669 0.993 0.219
F 0.435 0.225 0.843
F 0.235 0.230 0.526
F 0.236 0.434 0.830
F 0.988 0.668 0.726
F 0.445 0.239 0.225
F 0.292 0.938 0.323
F 0.695 0.812 0.527
F 0.511 0.699 0.205
F 0.690 0.514 0.350
F 0.955 0.279 0.741
F 0.278 0.952 0.731
F 0.118 0.120 0.024
F 0.201 0.743 0.033
F 0.701 0.000 0.855
F 0.751 0.323 0.051
Co has 6 or 7 F at 1.98–2.15 Å; Mo has 6 or 7 F at 1.90–2.08 Å.
Volume 12.80 Å³/atom. Energy +6.9 meV/atom.
By those neighbours, no two Co share an anion; the Mo polyhedra share corners with one another and form a three-dimensional network. All the bonds between cations and anions together form a three-dimensional network.

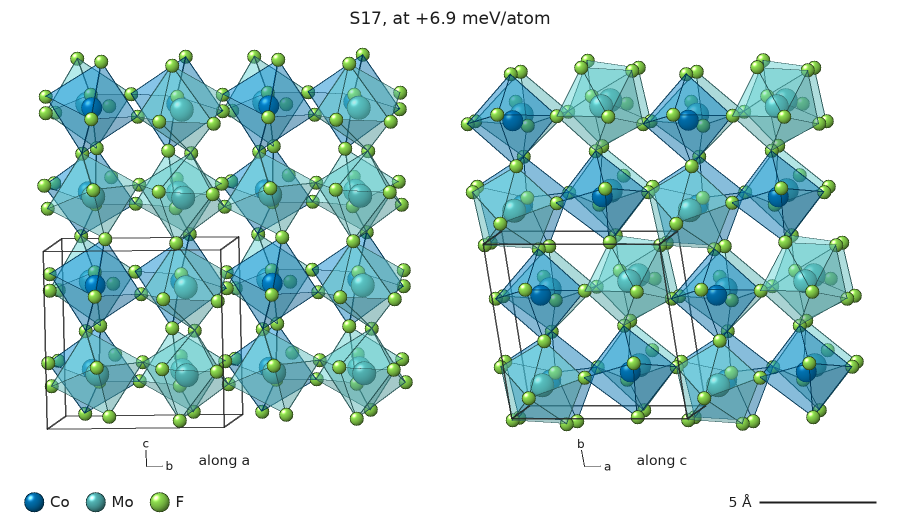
S17, at +6.9 meV/atom, seen along a (left) and along c (right), with its conventional cell outlined. Polyhedra are drawn round Co and Mo.

S18, with 34 atoms in the cell that was calculated:
P1; a 7.704, b 7.709, c 9.336, α 112.9, β 112.9, γ 93.2
Co 0.760 0.238 0.521
Co 0.000 0.978 0.001
Co 0.524 0.503 0.049
Mo 0.240 0.718 0.480
Mo 0.503 0.980 0.006
Mo 0.016 0.494 0.033
Mo 0.743 0.722 0.487
Mo 0.258 0.237 0.518
F 0.633 0.107 0.261
F 0.494 0.172 0.513
F 0.212 0.736 0.265
F 0.054 0.483 0.265
F 0.366 0.848 0.738
F 0.514 0.810 0.531
F 0.890 0.370 0.783
F 0.717 0.492 0.530
F 0.065 0.235 0.003
F 0.938 0.725 0.005
F 0.747 0.035 0.002
F 0.257 0.924 0.006
F 0.020 0.298 0.517
F 0.383 0.358 0.764
F 0.183 0.980 0.519
F 0.336 0.496 0.522
F 0.014 0.674 0.528
F 0.765 0.703 0.278
F 0.814 0.995 0.533
F 0.510 0.533 0.278
F 0.248 0.537 0.998
F 0.750 0.417 0.000
F 0.454 0.218 0.000
F 0.543 0.735 0.996
F 0.132 0.113 0.267
F 0.871 0.847 0.742
Co has 6 or 7 F at 1.98–2.20 Å; Mo has 6 or 7 F at 1.89–2.11 Å.
Volume 13.41 Å³/atom. Energy +7.0 meV/atom.

S19, with 34 atoms in the cell that was calculated:
P-1; a 5.021, b 7.456, c 12.262, α 107.4, β 94.0, γ 90.4
Co 2i 0.467 0.917 0.765
Co 1c 0.000 0.500 0.000
Mo 2i 0.467 0.422 0.765
Mo 1a 0.000 0.000 0.000
Mo 2i 0.054 0.137 0.465
F 2i 0.649 0.813 0.618
F 2i 0.752 0.461 0.687
F 2i 0.870 0.014 0.318
F 2i 0.745 0.720 0.391
F 2i 0.678 0.339 0.238
F 2i 0.202 0.121 0.149
F 2i 0.336 0.458 0.086
F 2i 0.160 0.389 0.848
F 2i 0.703 0.968 0.085
F 2i 0.734 0.095 0.549
F 2i 0.591 0.182 0.774
F 2i 0.864 0.344 0.460
F 2i 0.134 0.761 0.006
Co has 6 F at 1.98–2.06 Å; Mo has 6 F at 1.83–2.10 Å; Mo–Mo contacts of 2.51 Å.
Volume 12.85 Å³/atom. Energy +7.2 meV/atom.

S20, with 34 atoms in the cell that was calculated:
P1; a 7.553, b 7.606, c 7.610, α 87.7, β 88.9, γ 83.9
Co 0.642 0.996 0.920
Co 0.111 0.517 0.937
Co 0.156 0.017 0.424
Mo 0.586 0.443 0.452
Mo 0.611 0.505 0.939
Mo 0.143 0.012 0.924
Mo 0.076 0.531 0.436
Mo 0.674 0.938 0.416
F 0.733 0.929 0.163
F 0.647 0.202 0.347
F 0.421 0.007 0.370
F 0.613 0.935 0.670
F 0.892 0.031 0.484
F 0.181 0.763 0.986
F 0.373 0.449 0.987
F 0.213 0.973 0.684
F 0.865 0.723 0.451
F 0.388 0.072 0.971
F 0.138 0.277 0.474
F 0.847 0.421 0.516
F 0.847 0.566 0.886
F 0.084 0.059 0.168
F 0.501 0.282 0.617
F 0.904 0.955 0.864
F 0.543 0.750 0.970
F 0.028 0.492 0.186
F 0.336 0.474 0.362
F 0.667 0.477 0.198
F 0.558 0.569 0.684
F 0.558 0.708 0.400
F 0.145 0.570 0.681
F 0.084 0.264 0.877
F 0.692 0.258 0.918
F 0.170 0.756 0.379
Co has 6 F at 1.98–2.10 Å; Mo has 6 or 7 F at 1.87–2.07 Å.
Volume 12.77 Å³/atom. Energy +7.8 meV/atom.

S21, with 34 atoms in the cell that was calculated:
P1; a 7.695, b 7.738, c 9.051, α 110.6, β 111.7, γ 91.9
Co 0.994 0.504 0.008
Co 0.755 0.775 0.501
Co 0.269 0.260 0.522
Mo 0.997 0.006 0.009
Mo 0.262 0.755 0.511
Mo 0.496 0.488 0.029
Mo 0.499 0.993 0.032
Mo 0.765 0.282 0.516
F 0.629 0.715 0.255
F 0.516 0.727 0.533
F 0.456 0.423 0.198
F 0.567 0.221 0.999
F 0.306 0.993 0.492
F 0.757 0.537 0.047
F 0.151 0.606 0.262
F 0.377 0.896 0.774
F 0.736 0.923 0.000
F 0.223 0.523 0.539
F 0.929 0.230 0.978
F 0.423 0.356 0.777
F 0.016 0.811 0.500
F 0.424 0.971 0.199
F 0.024 0.246 0.558
F 0.105 0.145 0.257
F 0.057 0.777 0.034
F 0.809 0.513 0.489
F 0.235 0.069 0.979
F 0.719 0.147 0.264
F 0.826 0.433 0.760
F 0.211 0.448 0.946
F 0.729 0.050 0.547
F 0.443 0.707 0.959
F 0.888 0.867 0.762
F 0.504 0.301 0.478
Co has 6 F at 1.94–2.08 Å; Mo has 6 or 7 F at 1.86–2.10 Å.
Volume 13.54 Å³/atom. Energy +7.9 meV/atom.

S22, with 34 atoms in the cell that was calculated:
P1; a 5.467, b 7.693, c 11.433, α 72.6, β 89.3, γ 86.7
Co 0.512 0.987 0.839
Co 0.999 0.608 0.586
Co 0.514 0.223 0.327
Mo 0.507 0.491 0.827
Mo 0.008 0.110 0.583
Mo 0.499 0.718 0.343
Mo 0.015 0.340 0.070
Mo 0.989 0.851 0.087
F 0.257 0.891 0.967
F 0.995 0.241 0.940
F 0.962 0.588 0.092
F 0.279 0.732 0.197
F 0.113 0.063 0.137
F 0.814 0.870 0.931
F 0.517 0.457 0.372
F 0.763 0.115 0.462
F 0.689 0.702 0.491
F 0.811 0.487 0.733
F 0.997 0.381 0.534
F 0.814 0.726 0.256
F 0.246 0.099 0.708
F 0.295 0.329 0.178
F 0.028 0.837 0.631
F 0.704 0.998 0.088
F 0.491 0.231 0.872
F 0.215 0.508 0.932
F 0.521 0.752 0.788
F 0.256 0.127 0.459
F 0.200 0.715 0.431
F 0.321 0.514 0.682
F 0.682 0.452 0.982
F 0.498 0.977 0.304
F 0.809 0.271 0.216
F 0.746 0.101 0.698
Co has 6 F at 1.97–2.06 Å; Mo has 6 or 7 F at 1.87–2.13 Å.
Volume 13.47 Å³/atom. Energy +8.0 meV/atom.

S23, with 34 atoms in the cell that was calculated:
P1; a 7.635, b 7.642, c 7.661, α 89.9, β 86.2, γ 89.7
Co 0.995 0.961 0.488
Co 0.502 0.954 0.005
Co 0.008 0.462 0.981
Mo 0.469 0.443 0.512
Mo 0.515 0.444 0.989
Mo 0.982 0.461 0.479
Mo 0.497 0.952 0.497
Mo 0.000 0.961 0.988
F 0.057 0.915 0.732
F 0.240 0.997 0.040
F 0.973 0.205 0.933
F 0.942 0.009 0.242
F 0.038 0.718 0.040
F 0.759 0.920 0.940
F 0.457 0.693 0.032
F 0.935 0.413 0.242
F 0.624 0.296 0.813
F 0.951 0.219 0.540
F 0.256 0.407 0.016
F 0.579 0.202 0.466
F 0.510 0.202 0.088
F 0.035 0.512 0.717
F 0.262 0.007 0.438
F 0.021 0.704 0.426
F 0.760 0.532 0.978
F 0.570 0.918 0.256
F 0.415 0.699 0.487
F 0.542 0.466 0.258
F 0.459 0.550 0.755
F 0.722 0.510 0.536
F 0.450 0.961 0.747
F 0.236 0.430 0.396
F 0.327 0.291 0.651
F 0.737 0.897 0.545
Co has 6 F at 1.97–2.08 Å; Mo has 6 or 7 F at 1.88–2.09 Å.
Volume 13.12 Å³/atom. Energy +8.1 meV/atom.

S24, with 34 atoms in the cell that was calculated:
P1; a 7.612, b 7.674, c 7.680, α 93.6, β 90.2, γ 90.0
Co 0.708 0.766 0.798
Co 0.215 0.781 0.291
Co 0.202 0.270 0.807
Mo 0.743 0.234 0.267
Mo 0.208 0.771 0.795
Mo 0.717 0.748 0.302
Mo 0.699 0.265 0.778
Mo 0.243 0.294 0.316
F 0.880 0.093 0.116
F 0.243 0.531 0.217
F 0.657 0.718 0.539
F 0.458 0.212 0.725
F 0.148 0.013 0.777
F 0.477 0.800 0.249
F 0.141 0.283 0.558
F 0.645 0.509 0.812
F 0.986 0.346 0.283
F 0.755 0.999 0.380
F 0.628 0.244 0.024
F 0.459 0.832 0.847
F 0.395 0.432 0.462
F 0.262 0.760 0.551
F 0.962 0.715 0.346
F 0.757 0.021 0.752
F 0.261 0.529 0.824
F 0.682 0.487 0.242
F 0.492 0.175 0.300
F 0.756 0.304 0.522
F 0.957 0.707 0.745
F 0.150 0.805 0.038
F 0.253 0.236 0.060
F 0.186 0.041 0.329
F 0.763 0.769 0.057
F 0.938 0.320 0.847
Co has 6 F at 1.97–2.08 Å; Mo has 6 or 7 F at 1.86–2.10 Å.
Volume 13.17 Å³/atom. Energy +8.2 meV/atom.

S25, with 34 atoms in the cell that was calculated:
P1; a 7.702, b 7.708, c 9.226, α 112.3, β 112.0, γ 93.0
Co 0.745 0.292 0.523
Co 0.981 0.024 0.001
Co 0.481 0.530 0.024
Mo 0.230 0.761 0.483
Mo 0.484 0.024 0.007
Mo 0.989 0.542 0.036
Mo 0.743 0.779 0.491
Mo 0.243 0.278 0.513
F 0.608 0.166 0.261
F 0.007 0.344 0.520
F 0.033 0.535 0.273
F 0.194 0.777 0.262
F 0.369 0.873 0.740
F 0.018 0.727 0.550
F 0.857 0.426 0.787
F 0.799 0.060 0.552
F 0.914 0.775 0.012
F 0.039 0.283 0.006
F 0.236 0.966 0.004
F 0.728 0.083 0.006
F 0.479 0.217 0.510
F 0.371 0.418 0.759
F 0.320 0.528 0.504
F 0.186 0.030 0.534
F 0.500 0.846 0.519
F 0.526 0.596 0.265
F 0.702 0.543 0.522
F 0.809 0.793 0.316
F 0.729 0.470 0.016
F 0.214 0.573 0.988
F 0.533 0.790 0.024
F 0.415 0.247 0.977
F 0.113 0.147 0.265
F 0.855 0.893 0.745
Co has 6 F at 1.95–2.05 Å; Mo has 6 or 7 F at 1.90–2.12 Å.
Volume 13.45 Å³/atom. Energy +8.2 meV/atom.

S26, with 34 atoms in the cell that was calculated:
P1; a 5.252, b 7.682, c 11.604, α 108.3, β 90.5, γ 91.3
Co 0.500 0.976 0.170
Co 0.968 0.597 0.413
Co 0.499 0.220 0.677
Mo 0.446 0.476 0.164
Mo 0.998 0.102 0.423
Mo 0.487 0.708 0.660
Mo 0.000 0.358 0.933
Mo 0.011 0.862 0.916
F 0.702 0.869 0.009
F 0.677 0.445 0.022
F 0.821 0.263 0.778
F 0.808 0.801 0.754
F 0.144 0.303 0.083
F 0.178 0.913 0.075
F 0.590 0.467 0.652
F 0.191 0.217 0.577
F 0.895 0.338 0.417
F 0.763 0.543 0.258
F 0.670 0.696 0.510
F 0.289 0.702 0.808
F 0.813 0.994 0.267
F 0.853 0.114 0.934
F 0.265 0.496 0.314
F 0.273 0.021 0.898
F 0.556 0.233 0.161
F 0.934 0.588 0.888
F 0.442 0.744 0.217
F 0.701 0.100 0.522
F 0.180 0.625 0.569
F 0.078 0.862 0.431
F 0.226 0.561 0.041
F 0.420 0.959 0.675
F 0.308 0.314 0.833
F 0.295 0.104 0.328
Co has 6 F at 1.96–2.11 Å; Mo has 6 or 7 F at 1.87–2.09 Å.
Volume 13.07 Å³/atom. Energy +8.2 meV/atom.

S27, with 34 atoms in the cell that was calculated:
P1; a 7.603, b 7.671, c 7.676, α 94.4, β 91.3, γ 92.8
Co 0.046 0.473 0.992
Co 0.010 0.987 0.488
Co 0.541 0.971 0.995
Mo 0.569 0.507 0.517
Mo 0.560 0.002 0.492
Mo 0.546 0.470 0.004
Mo 0.057 0.482 0.490
Mo 0.042 0.972 0.993
F 0.096 0.721 0.942
F 0.010 0.011 0.751
F 0.796 0.911 0.014
F 0.989 0.225 0.041
F 0.288 0.035 0.974
F 0.075 0.932 0.235
F 0.309 0.022 0.528
F 0.592 0.237 0.061
F 0.766 0.866 0.408
F 0.793 0.533 0.036
F 0.576 0.015 0.753
F 0.804 0.464 0.404
F 0.780 0.141 0.547
F 0.496 0.703 0.948
F 0.005 0.428 0.725
F 0.299 0.408 0.967
F 0.495 0.953 0.243
F 0.074 0.238 0.423
F 0.312 0.486 0.572
F 0.522 0.259 0.432
F 0.482 0.754 0.523
F 0.508 0.540 0.263
F 0.063 0.731 0.537
F 0.571 0.389 0.750
F 0.732 0.642 0.664
F 0.114 0.524 0.252
Co has 6 or 7 F at 1.94–2.29 Å; Mo has 6 or 7 F at 1.87–2.09 Å.
Volume 13.11 Å³/atom. Energy +8.2 meV/atom.

S28, with 34 atoms in the cell that was calculated:
P1; a 7.648, b 7.719, c 9.194, α 111.7, β 113.6, γ 90.9
Co 0.784 0.238 0.499
Co 0.028 0.986 0.016
Co 0.517 0.483 0.987
Mo 0.293 0.768 0.543
Mo 0.033 0.485 0.011
Mo 0.512 0.985 0.988
Mo 0.279 0.252 0.486
Mo 0.773 0.736 0.497
F 0.944 0.345 0.758
F 0.718 0.499 0.507
F 0.254 0.873 0.759
F 0.542 0.908 0.755
F 0.145 0.646 0.280
F 0.010 0.289 0.454
F 0.629 0.089 0.239
F 0.286 0.342 0.324
F 0.779 0.945 0.037
F 0.292 0.063 0.037
F 0.973 0.247 0.021
F 0.071 0.715 0.983
F 0.838 0.976 0.496
F 0.672 0.622 0.250
F 0.022 0.663 0.489
F 0.498 0.778 0.461
F 0.547 0.201 0.532
F 0.351 0.337 0.736
F 0.230 0.012 0.530
F 0.368 0.550 0.608
F 0.455 0.729 0.980
F 0.580 0.242 0.006
F 0.771 0.523 0.971
F 0.293 0.456 0.049
F 0.886 0.865 0.747
F 0.161 0.026 0.264
Co has 6 F at 1.98–2.07 Å; Mo has 6 or 7 F at 1.88–2.11 Å.
Volume 13.34 Å³/atom. Energy +8.3 meV/atom.

S29, with 34 atoms in the cell that was calculated:
P1; a 5.108, b 7.469, c 11.953, α 71.9, β 89.4, γ 88.4
Co 0.529 0.045 0.184
Co 0.016 0.425 0.426
Co 0.524 0.796 0.673
Mo 0.501 0.556 0.185
Mo 0.028 0.923 0.429
Mo 0.514 0.297 0.673
Mo 0.028 0.681 0.925
Mo 0.015 0.140 0.931
F 0.213 0.108 0.074
F 0.283 0.531 0.043
F 0.822 0.796 0.780
F 0.322 0.261 0.832
F 0.215 0.731 0.157
F 0.717 0.165 0.024
F 0.643 0.539 0.668
F 0.723 0.932 0.526
F 0.710 0.317 0.529
F 0.817 0.454 0.278
F 0.902 0.687 0.419
F 0.829 0.189 0.771
F 0.333 0.912 0.337
F 0.307 0.667 0.818
F 0.136 0.154 0.450
F 0.817 0.895 0.962
F 0.666 0.795 0.183
F 0.962 0.427 0.900
F 0.435 0.286 0.215
F 0.216 0.786 0.577
F 0.210 0.403 0.584
F 0.350 0.508 0.345
F 0.764 0.561 0.049
F 0.404 0.048 0.687
F 0.239 0.919 0.912
F 0.847 0.054 0.280
Co has 6 F at 1.97–2.11 Å; Mo has 6 or 7 F at 1.90–2.10 Å.
Volume 12.74 Å³/atom. Energy +8.3 meV/atom.

S30, with 34 atoms in the cell that was calculated:
P1; a 5.387, b 7.787, c 11.303, α 109.0, β 90.1, γ 90.8
Co 0.509 0.022 0.818
Co 0.020 0.402 0.581
Co 0.485 0.768 0.308
Mo 0.529 0.526 0.834
Mo 0.999 0.896 0.565
Mo 0.516 0.279 0.330
Mo 0.965 0.578 0.056
Mo 0.025 0.156 0.072
F 0.710 0.091 0.979
F 0.776 0.709 0.956
F 0.774 0.743 0.192
F 0.826 0.177 0.232
F 0.208 0.615 0.930
F 0.205 0.023 0.922
F 0.573 0.524 0.332
F 0.183 0.776 0.408
F 0.937 0.661 0.584
F 0.836 0.440 0.739
F 0.691 0.321 0.484
F 0.351 0.242 0.168
F 0.817 0.015 0.722
F 0.642 0.447 0.982
F 0.336 0.469 0.678
F 0.082 0.941 0.104
F 0.532 0.753 0.796
F 0.930 0.424 0.166
F 0.439 0.268 0.795
F 0.700 0.878 0.466
F 0.205 0.368 0.422
F 0.070 0.131 0.549
F 0.095 0.329 0.968
F 0.434 0.031 0.314
F 0.270 0.655 0.156
F 0.302 0.920 0.658
Co has 6 F at 1.97–2.06 Å; Mo has 6 or 7 F at 1.85–2.09 Å.
Volume 13.19 Å³/atom. Energy +8.3 meV/atom.

S38, with 34 atoms in the cell that was calculated:
Cm; a 9.892, b 11.603, c 7.656, α 90.0, β 90.5, γ 90.0
Co 4b 0.353 0.720 0.405
Co 2a 0.556 0.000 0.904
Mo 4b 0.353 0.720 0.903
Mo 2a 0.149 0.000 0.401
Mo 2a 0.151 0.000 0.906
Mo 2a 0.558 0.000 0.402
F 4b 0.497 0.398 0.463
F 4b 0.720 0.892 0.846
F 4b 0.357 0.673 0.143
F 4b 0.496 0.398 0.836
F 2a 0.083 0.000 0.150
F 2a 0.505 0.000 0.653
F 4b 0.496 0.839 0.364
F 4b 0.350 0.228 0.664
F 4b 0.493 0.829 0.952
F 4b 0.209 0.840 0.357
F 2a 0.612 0.000 0.152
F 4b 0.713 0.898 0.458
F 4b 0.203 0.834 0.956
F 2a 0.209 0.000 0.655
F 2a 0.341 0.000 0.955
F 2a 0.351 0.000 0.349
Co has 6 or 7 F at 1.98–2.17 Å; Mo has 6 or 7 F at 1.90–2.08 Å.
Volume 12.92 Å³/atom. Energy +9.0 meV/atom.
By those neighbours, no two Co share an anion; the Mo polyhedra share corners with one another and form a three-dimensional network. All the bonds between cations and anions together form a three-dimensional network.

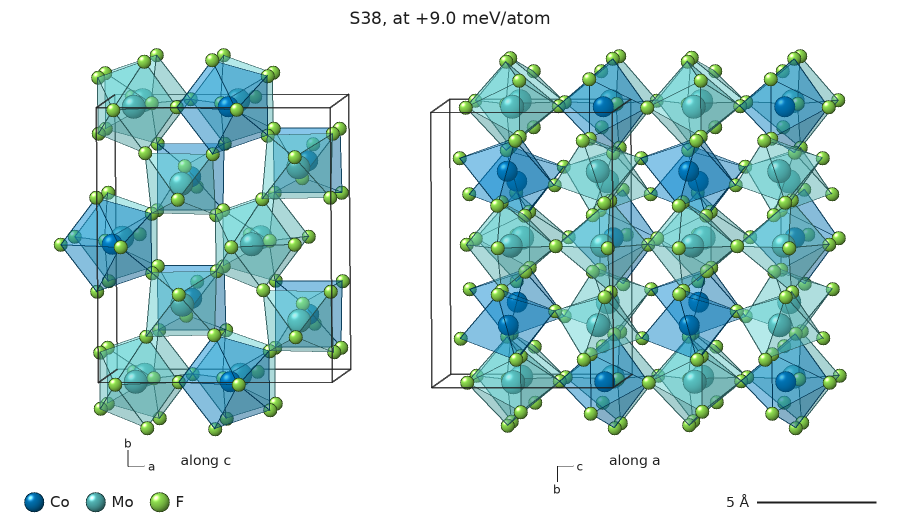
S38, at +9.0 meV/atom, seen along c (left) and along a (right), with its conventional cell outlined. Polyhedra are drawn round Co and Mo.

S45, with 34 atoms in the cell that was calculated:
P1; a 7.556, b 7.575, c 7.584, α 89.3, β 84.8, γ 83.2
Co 0.674 0.234 0.762
Co 0.192 0.704 0.800
Co 0.176 0.184 0.271
Mo 0.769 0.744 0.227
Mo 0.181 0.203 0.772
Mo 0.693 0.733 0.746
Mo 0.666 0.260 0.264
Mo 0.266 0.672 0.285
F 0.959 0.729 0.044
F 0.264 0.728 0.537
F 0.637 0.500 0.691
F 0.445 0.174 0.215
F 0.116 0.254 0.021
F 0.444 0.808 0.781
F 0.160 0.450 0.321
F 0.613 0.196 0.515
F 0.995 0.740 0.350
F 0.667 0.671 0.006
F 0.739 0.006 0.175
F 0.430 0.162 0.835
F 0.477 0.475 0.313
F 0.242 0.440 0.732
F 0.946 0.658 0.714
F 0.702 0.313 0.008
F 0.234 0.137 0.526
F 0.700 0.803 0.486
F 0.499 0.785 0.264
F 0.793 0.484 0.286
F 0.932 0.265 0.709
F 0.116 0.966 0.822
F 0.206 0.920 0.212
F 0.290 0.613 0.027
F 0.745 0.967 0.800
F 0.911 0.185 0.329
Co has 6 F at 2.00–2.13 Å; Mo has 6 or 7 F at 1.90–2.07 Å.
Volume 12.62 Å³/atom. Energy +9.3 meV/atom.
By those neighbours, no two Co share an anion; the Mo polyhedra share corners with one another and form isolated groups and a three-dimensional network. All the bonds between cations and anions together form a three-dimensional network.

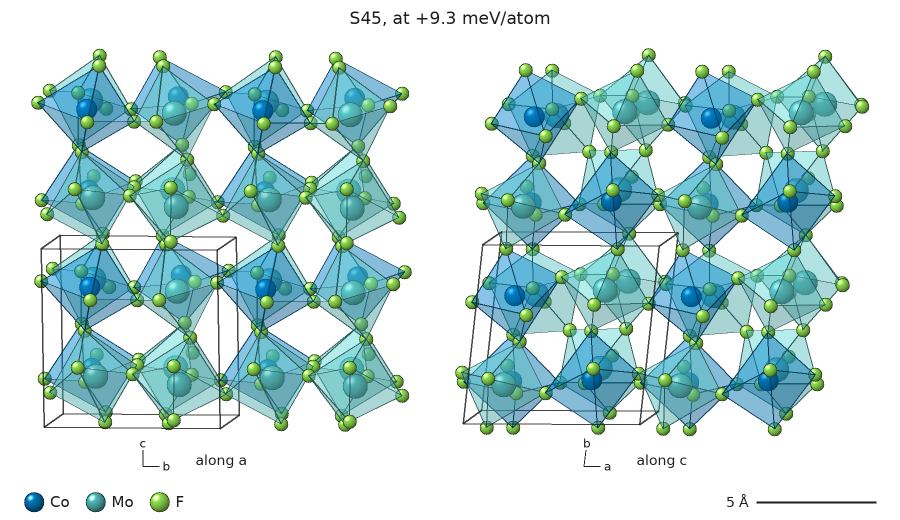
S45, at +9.3 meV/atom, seen along a (left) and along c (right), with its conventional cell outlined. Polyhedra are drawn round Co and Mo.

S52, with 34 atoms in the cell that was calculated:
Cm; a 9.788, b 11.706, c 7.701, α 90.0, β 90.2, γ 90.0
Co 4b 0.359 0.274 0.603
Co 2a 0.555 0.000 0.099
Mo 4b 0.345 0.274 0.105
Mo 2a 0.150 0.000 0.596
Mo 2a 0.137 0.000 0.090
Mo 2a 0.570 0.000 0.597
F 4b 0.499 0.603 0.539
F 4b 0.476 0.158 0.161
F 4b 0.408 0.273 0.868
F 4b 0.481 0.602 0.165
F 2a 0.075 0.000 0.842
F 4b 0.505 0.159 0.556
F 2a 0.616 0.000 0.345
F 4b 0.292 0.731 0.346
F 2a 0.324 0.000 0.030
F 4b 0.218 0.154 0.663
F 4b 0.718 0.891 0.049
F 4b 0.727 0.101 0.650
F 4b 0.189 0.165 0.052
F 2a 0.196 0.000 0.338
F 2a 0.529 0.000 0.847
F 2a 0.359 0.000 0.577
Co has 6 or 7 F at 1.96–2.32 Å; Mo has 6 or 7 F at 1.89–2.07 Å.
Volume 12.97 Å³/atom. Energy +9.9 meV/atom.
By those neighbours, no two Co share an anion; the Mo polyhedra share corners with one another and form a three-dimensional network. All the bonds between cations and anions together form a three-dimensional network.

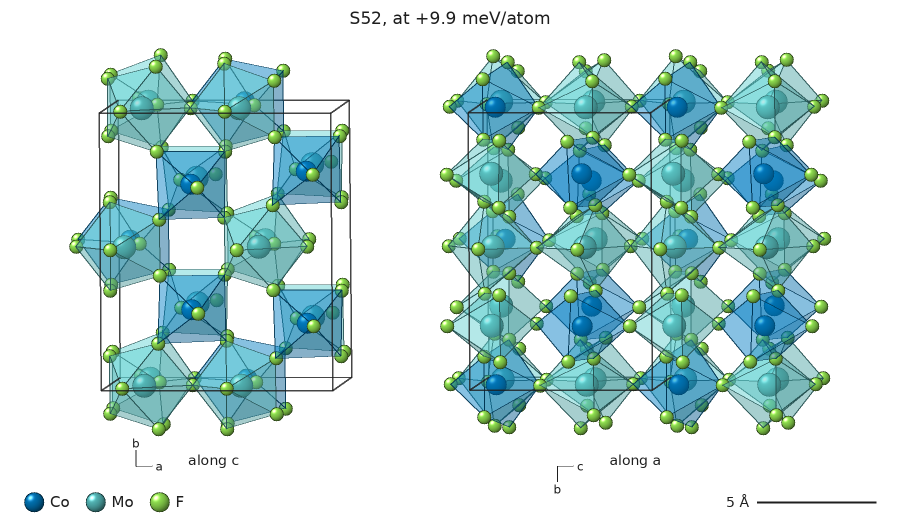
S52, at +9.9 meV/atom, seen along c (left) and along a (right), with its conventional cell outlined. Polyhedra are drawn round Co and Mo.

The lowest state's formation energy from the elements is -2.382 eV per atom. It lies at +14.2 meV/atom against the lowest mixture of the competing phases that were tried. At 0 K in this potential, Co3Mo5F26 is unstable against decomposition into CoMoF6 and MoF4. In this potential, at 100, 200 and 300 K Co3Mo5F26 is unstable, and would split into CoMoF6 and MoF4; at 450 and 600 K it is unstable, and would split into CoMoF6, MoF3 and Mo4F20 gas; at 750 K it is unstable, and would split into CoMoF6, MoF3 and MoF5 gas; at 900 K it is unstable, and would split into CoF2, MoF3 and MoF5 gas.
